# The statistical mechanics of NaZn2AsSe

The nominal charges in NaZn2AsSe are Na +1, Zn +2, As -3 and Se -2. This works out the orderings within each of its polymorphs, which polymorph is lowest at each temperature, and whether it would split into other compounds. These energies come from a learned interatomic potential, not from DFT, and are for static structures at zero pressure. Heights are in meV per atom above the lowest state that the search found. A structure is given by its space group, its conventional cell in Å and degrees, and one atom of each site, with its Wyckoff position and fractional coordinates. Wave vectors and meshes refer to the primitive cell that was calculated, which isn't always the one printed. An atom's neighbours are those within 1.2 times the distance of its nearest, with each distance scaled by the two atoms' covalent radii, and any within the sum of those radii.

## Exchanges

The energy in eV to exchange two atoms and relax, from the cheapest to the dearest exchange tried:
In S1, in a cell of 40 atoms: Na with Zn, 1.18 to 2.26; As with Se, 0.08 to 0.42.
In S2, in a cell of 30 atoms: Na with Zn, 1.03 to 2.45; As with Se, 0.09 to 0.23.
In S4, in a cell of 40 atoms: Na with Zn, 1.42 to 3.26; As with Se, 0.10 to 0.59.
In S5, in a cell of 60 atoms: Na with Zn, 1.86 to 3.56; As with Se, 0.09 to 0.75.
In S12, in a cell of 60 atoms: Na with Zn, 1.54 to 2.93; As with Se, 0.09 to 0.45.
In S87, in a cell of 30 atoms: Na with Zn, 0.19 to 3.75; As with Se, -0.01 to 2.76.
In S98, in a cell of 30 atoms: Na with Zn, 0.18 to 3.75; As with Se, 0.02 to 2.38.
In S119, in a cell of 30 atoms: Na with Zn, 0.52 to 3.68; As with Se, 0.02 to 2.25.
In S129, in a cell of 60 atoms: Na with Zn, 1.30 to 3.82; As with Se, 0.55 to 1.71.

## Framework F1

Framework F1 was taken from state S1. In its cell of 40 atoms, As and Se share sites, which gives 12870 arrangements. With the shared sites taken as alike it has space group P-3m1, and 16 symmetry operations map the cell on itself. Symmetry leaves 854 distinct ones, and all were relaxed.

At 300 K, kT = 0.02585 eV. For F1, the 10 largest terms g exp(−ΔE/kT), with ΔE in eV for the cell of 40 atoms above its lowest ordering, and g the number of arrangements that an ordering stands for:
4 × exp(−0.0000/0.02585) = 4
8 × exp(−0.0329/0.02585) = 2.239
2 × exp(−0.0066/0.02585) = 1.549
16 × exp(−0.0648/0.02585) = 1.305
16 × exp(−0.0755/0.02585) = 0.8632
16 × exp(−0.0789/0.02585) = 0.7557
16 × exp(−0.0799/0.02585) = 0.727
16 × exp(−0.0840/0.02585) = 0.6199
16 × exp(−0.0847/0.02585) = 0.6038
16 × exp(−0.0940/0.02585) = 0.4217
The other 844 orderings add 5.254.
Z = 18.34, so F = −kT ln Z = -0.0752 eV for the cell, or -1.88 meV/atom. The mean ΔE is 0.0616 eV, so S = ln Z + ⟨ΔE⟩/kT = 2.909 + 2.383 = 5.292 k for the cell, against ln 12870 = 9.463 k for a random arrangement.

At 900 K, kT = 0.07756 eV. For F1, the 10 largest terms g exp(−ΔE/kT), with ΔE in eV for the cell of 40 atoms above its lowest ordering, and g the number of arrangements that an ordering stands for:
16 × exp(−0.0648/0.07756) = 6.938
16 × exp(−0.0755/0.07756) = 6.046
16 × exp(−0.0789/0.07756) = 5.783
16 × exp(−0.0799/0.07756) = 5.709
16 × exp(−0.0840/0.07756) = 5.414
16 × exp(−0.0847/0.07756) = 5.367
8 × exp(−0.0329/0.07756) = 5.233
16 × exp(−0.0940/0.07756) = 4.761
16 × exp(−0.0950/0.07756) = 4.698
16 × exp(−0.0966/0.07756) = 4.607
The other 844 orderings add 259.6.
Z = 314.2, so F = −kT ln Z = -0.4459 eV for the cell, or -11.15 meV/atom. The mean ΔE is 0.1868 eV, so S = ln Z + ⟨ΔE⟩/kT = 5.750 + 2.408 = 8.158 k for the cell, against ln 12870 = 9.463 k for a random arrangement.

The lowest ordering of F1:
C2/m; a 16.175, b 4.115, c 14.149, α 90.0, β 116.0, γ 90.0
Na 4i 0.750 0.500 0.129
Na 4i 0.248 0.000 0.620
Zn 4i 0.922 0.500 0.046
Zn 4i 0.088 0.000 0.709
Zn 4i 0.944 0.500 0.557
Zn 4i 0.051 0.000 0.196
As 4i 0.882 0.500 0.362
As 4i 0.120 0.000 0.896
Se 4i 0.385 0.000 0.855
Se 4i 0.120 0.000 0.390
Na has 6 As/Se at 3.00–3.08 Å; Zn has 3 or 4 As/Se at 2.42–2.81 Å.
Volume 21.17 Å³/atom. Energy 0.0 meV/atom.

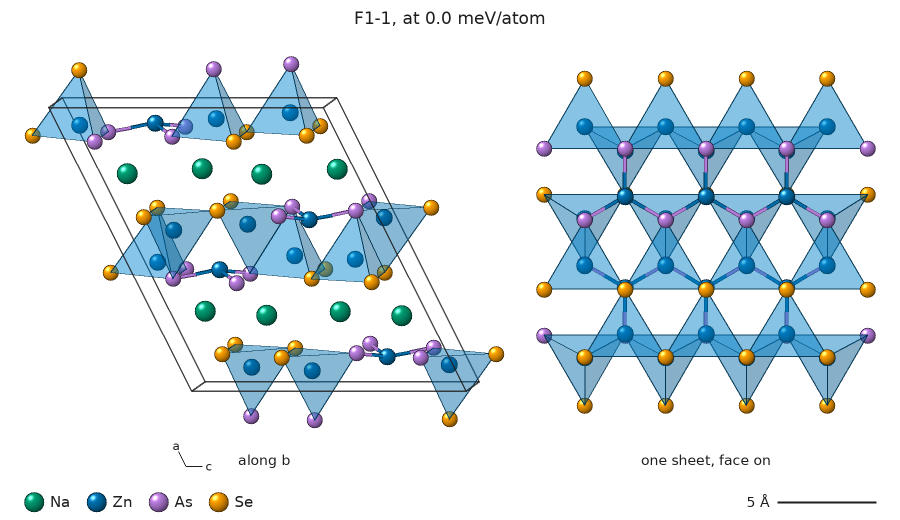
F1-1, at 0.0 meV/atom, seen along b (left) and as one sheet, face on (right), with its conventional cell outlined. Polyhedra are drawn round Zn where four to nine neighbours enclose it, and the bonds of Na are left out.

The special quasirandom structure of F1, relaxed:
P1; a 8.224, b 8.312, c 13.087, α 80.2, β 80.9, γ 75.6
Na 0.377 0.380 0.115
Na 0.129 0.625 0.873
Na 0.376 0.870 0.631
Na 0.127 0.125 0.379
Na 0.873 0.378 0.118
Na 0.621 0.627 0.871
Na 0.872 0.870 0.632
Na 0.620 0.123 0.379
Zn 0.281 0.846 0.047
Zn 0.229 0.178 0.940
Zn 0.458 0.415 0.702
Zn 0.034 0.564 0.301
Zn 0.282 0.318 0.560
Zn 0.223 0.687 0.464
Zn 0.447 0.952 0.209
Zn 0.045 0.034 0.792
Zn 0.778 0.827 0.043
Zn 0.716 0.181 0.927
Zn 0.983 0.414 0.696
Zn 0.523 0.590 0.302
Zn 0.784 0.293 0.562
Zn 0.704 0.682 0.455
Zn 0.974 0.945 0.200
Zn 0.530 0.067 0.798
As 0.188 0.593 0.646
As 0.439 0.353 0.893
As 0.312 0.903 0.859
As 0.187 0.105 0.140
As 0.441 0.843 0.394
As 0.063 0.153 0.605
As 0.806 0.905 0.858
As 0.558 0.149 0.604
Se 0.311 0.409 0.352
Se 0.054 0.665 0.112
Se 0.806 0.411 0.358
Se 0.694 0.585 0.642
Se 0.938 0.349 0.893
Se 0.558 0.660 0.110
Se 0.693 0.088 0.143
Se 0.944 0.828 0.391
Na has 6 As/Se at 2.91–3.18 Å; Zn has 3 or 4 As/Se at 2.38–2.83 Å.
Volume 21.20 Å³/atom. Energy +16.2 meV/atom.

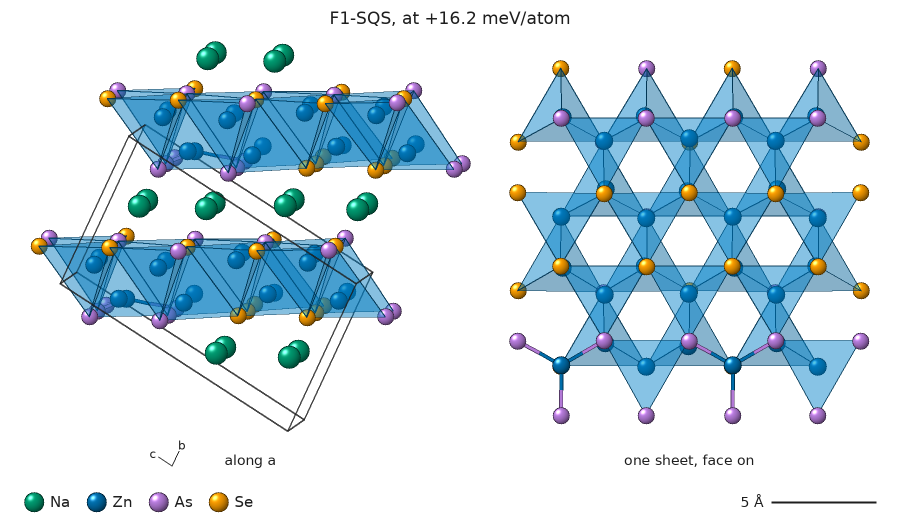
F1-SQS, at +16.2 meV/atom, seen along a (left) and as one sheet, face on (right), with its conventional cell outlined. Polyhedra are drawn round Zn where four to nine neighbours enclose it, and the bonds of Na are left out.

## Framework F2

Framework F2 was taken from state S119. In its cell of 30 atoms, As and Se share sites, which gives 924 arrangements. With the shared sites taken as alike it has space group R3m, and 6 symmetry operations map the cell on itself. Symmetry leaves 924 distinct ones, and all were relaxed. In 180 the atoms left the framework as they relaxed.

The lowest ordering of F2:
P1; a 4.103, b 4.105, c 43.982, α 87.3, β 90.0, γ 60.0
Na 0.102 0.798 0.226
Na 0.157 0.686 0.392
Na 0.313 0.374 0.890
Na 0.374 0.250 0.058
Na 0.208 0.583 0.558
Na 0.257 0.486 0.724
Zn 0.060 0.878 0.109
Zn 0.746 0.508 0.162
Zn 0.457 0.086 0.292
Zn 0.806 0.387 0.339
Zn 0.609 0.781 0.777
Zn 0.959 0.083 0.825
Zn 0.669 0.662 0.956
Zn 0.021 0.957 0.003
Zn 0.509 0.983 0.445
Zn 0.857 0.287 0.494
Zn 0.559 0.881 0.624
Zn 0.905 0.189 0.671
As 0.726 0.547 0.105
As 0.476 0.048 0.348
As 0.940 0.120 0.769
As 0.691 0.618 0.012
As 0.839 0.322 0.437
As 0.575 0.849 0.680
Se 0.420 0.160 0.184
Se 0.783 0.435 0.270
Se 0.633 0.735 0.848
Se 0.995 0.011 0.934
Se 0.530 0.939 0.516
Se 0.886 0.228 0.602
Na has 6 As/Se at 3.01–3.18 Å; Zn has 3 or 4 As/Se at 2.38–2.56 Å.
Volume 21.36 Å³/atom. Energy +5.4 meV/atom.

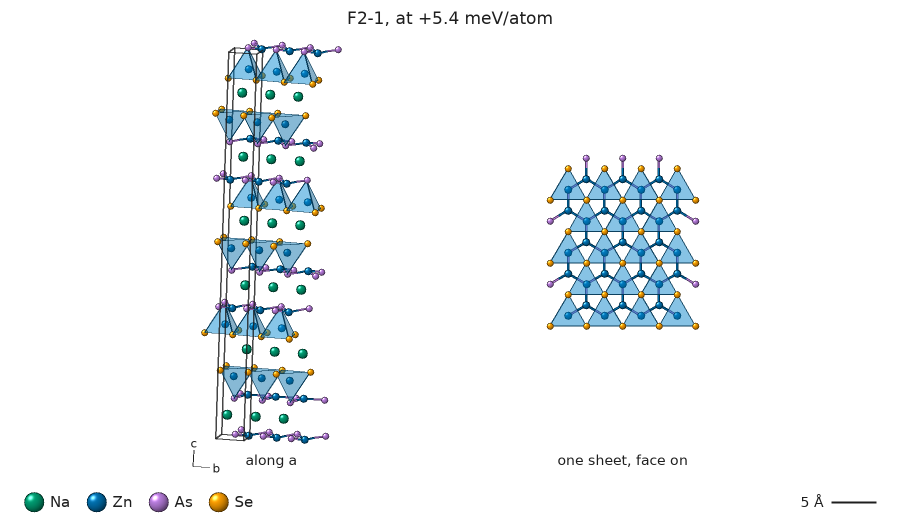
F2-1, at +5.4 meV/atom, seen along a (left) and as one sheet, face on (right), with its conventional cell outlined. Polyhedra are drawn round Zn where four to nine neighbours enclose it, and the bonds of Na are left out.

The special quasirandom structure of F2, relaxed:
P1; a 4.104, b 4.104, c 44.050, α 87.4, β 90.0, γ 60.0
Na 0.103 0.797 0.227
Na 0.158 0.685 0.393
Na 0.318 0.368 0.890
Na 0.376 0.251 0.057
Na 0.214 0.576 0.559
Na 0.267 0.472 0.725
Zn 0.062 0.879 0.110
Zn 0.747 0.507 0.163
Zn 0.457 0.086 0.292
Zn 0.807 0.387 0.339
Zn 0.620 0.765 0.790
Zn 0.968 0.069 0.837
Zn 0.669 0.666 0.943
Zn 0.019 0.966 0.991
Zn 0.513 0.975 0.458
Zn 0.862 0.278 0.506
Zn 0.565 0.875 0.612
Zn 0.913 0.179 0.660
As 0.727 0.548 0.106
As 0.477 0.048 0.348
As 0.637 0.730 0.846
As 0.000 0.005 0.935
As 0.532 0.938 0.514
As 0.895 0.214 0.603
Se 0.421 0.160 0.184
Se 0.784 0.434 0.270
Se 0.946 0.112 0.768
Se 0.693 0.618 0.013
Se 0.839 0.323 0.436
Se 0.587 0.831 0.682
Na has 6 As/Se at 3.02–3.20 Å; Zn has 3 or 4 As/Se at 2.38–2.57 Å.
Volume 21.39 Å³/atom. Energy +6.1 meV/atom.

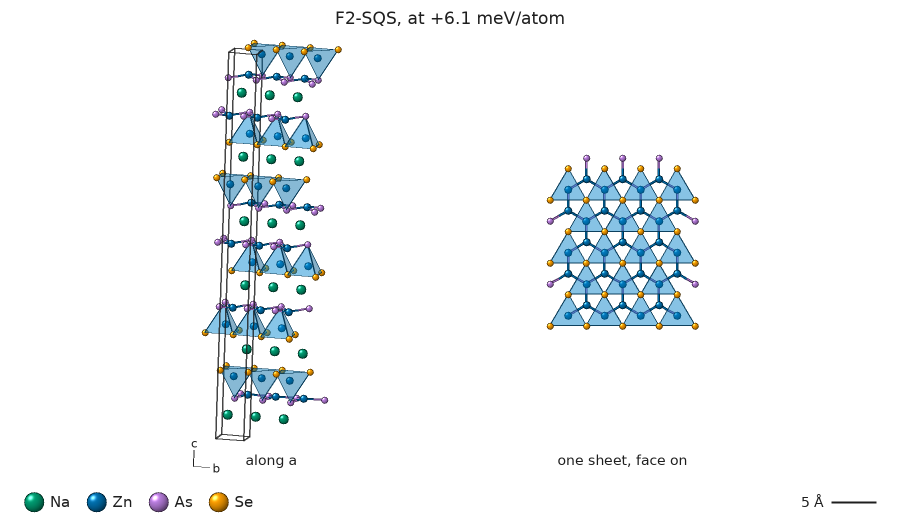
F2-SQS, at +6.1 meV/atom, seen along a (left) and as one sheet, face on (right), with its conventional cell outlined. Polyhedra are drawn round Zn where four to nine neighbours enclose it, and the bonds of Na are left out.

## Framework F3

Framework F3 was taken from state S129. In its cell of 60 atoms, As and Se share sites, which gives 2704156 arrangements. With the shared sites taken as alike it has space group P3m1, and 18 symmetry operations map the cell on itself. 857 distinct ones were relaxed. A lattice cluster expansion proposed most of them, by importance sampling, but every energy is the potential's own. In 153 the atoms left the framework as they relaxed.

At 300 K, kT = 0.02585 eV. For F3, the 10 largest terms g exp(−ΔE/kT), with ΔE in eV for the cell of 60 atoms above its lowest ordering, and g the number of arrangements that an ordering stands for:
9 × exp(−0.0502/0.02585) = 1.29
1 × exp(−0.0000/0.02585) = 1
91.41 × exp(−0.1190/0.02585) = 0.9167
1 × exp(−0.0085/0.02585) = 0.7209
1 × exp(−0.0086/0.02585) = 0.7159
9 × exp(−0.0691/0.02585) = 0.6224
9 × exp(−0.0707/0.02585) = 0.5833
1 × exp(−0.0140/0.02585) = 0.5809
9 × exp(−0.0709/0.02585) = 0.5792
9 × exp(−0.0742/0.02585) = 0.5098
The other 847 orderings add 5.698.
Z = 13.22, so F = −kT ln Z = -0.0667 eV for the cell, or -1.11 meV/atom. The mean ΔE is 0.0774 eV, so S = ln Z + ⟨ΔE⟩/kT = 2.582 + 2.992 = 5.574 k for the cell, against ln 2704156 = 14.810 k for a random arrangement.

At 900 K, kT = 0.07756 eV. For F3, the 10 largest terms g exp(−ΔE/kT), with ΔE in eV for the cell of 60 atoms above its lowest ordering, and g the number of arrangements that an ordering stands for:
300.5 × exp(−0.1840/0.07756) = 28.02
254 × exp(−0.1847/0.07756) = 23.48
297.1 × exp(−0.1970/0.07756) = 23.42
91.41 × exp(−0.1190/0.07756) = 19.71
121.6 × exp(−0.1477/0.07756) = 18.11
76.87 × exp(−0.1355/0.07756) = 13.39
198.5 × exp(−0.2109/0.07756) = 13.09
99.89 × exp(−0.1820/0.07756) = 9.56
38.44 × exp(−0.1329/0.07756) = 6.927
38.44 × exp(−0.1361/0.07756) = 6.649
The other 847 orderings add 88.92.
Z = 251.3, so F = −kT ln Z = -0.4286 eV for the cell, or -7.14 meV/atom. The mean ΔE is 0.1482 eV, so S = ln Z + ⟨ΔE⟩/kT = 5.527 + 1.910 = 7.437 k for the cell, against ln 2704156 = 14.810 k for a random arrangement.

For F3 against temperature: the mean energy and the free energy of the arrangements (meV/atom above the lowest state, without vibrations), their entropy and heat capacity (k per atom), the lowest ordering's share, and the Warren–Cowley parameters of nearest shared sites (As-Se), which are negative where unlike neighbours are commoner than by chance. Where the atoms' sizes differ much, that shell can miss the longer bonds, and since the parameters are normalised by the overall composition they can then pass their usual bounds. An ordering's symmetry copies count as arrangements here. A random arrangement's entropy is 0.247 k per atom.
100 K: E +5.7, F +5.5, S 0.024, C 0.022, lowest 49%, α 0.24; 19% has left the framework
200 K: E +6.1, F +5.1, S 0.059, C 0.083, lowest 21%, α 0.19; 15% has left the framework; 12% rests on samples worth 8 independent ones
300 K: E +6.8, F +4.4, S 0.093, C 0.072, lowest 7.6%, α 0.13; 8.1% has left the framework; 37% rests on samples worth 12 independent ones
450 K: E +7.5, F +3.1, S 0.113, C 0.031, lowest 2.2%, α 0.09; 4.3% has left the framework; 59% rests on samples worth 13 independent ones
600 K: E +7.8, F +1.6, S 0.120, C 0.015, lowest 1.0%, α 0.08; 3.1% has left the framework; 68% rests on samples worth 12 independent ones
750 K: E +7.9, F 0.0, S 0.122, C 0.009, lowest 0.6%, α 0.08; 2.5% has left the framework; 73% rests on samples worth 12 independent ones
900 K: E +8.0, F -1.6, S 0.124, C 0.008, lowest 0.4%, α 0.08; 2.2% has left the framework; 76% rests on samples worth 11 independent ones
1050 K: E +8.1, F -3.2, S 0.125, C 0.010, lowest 0.3%, α 0.08; 1.9% has left the framework; 78% rests on samples worth 11 independent ones
1200 K: E +8.3, F -4.8, S 0.127, C 0.014, lowest 0.2%, α 0.08; 1.8% has left the framework; 79% rests on samples worth 11 independent ones
1500 K: E +8.8, F -8.2, S 0.132, C 0.030, lowest 0.2%, α 0.07; 1.6% has left the framework; 82% rests on samples worth 12 independent ones
1800 K: E +9.9, F -11.6, S 0.139, C 0.052, lowest 0.1%, α 0.07; 1.4% has left the framework; 84% rests on samples worth 13 independent ones

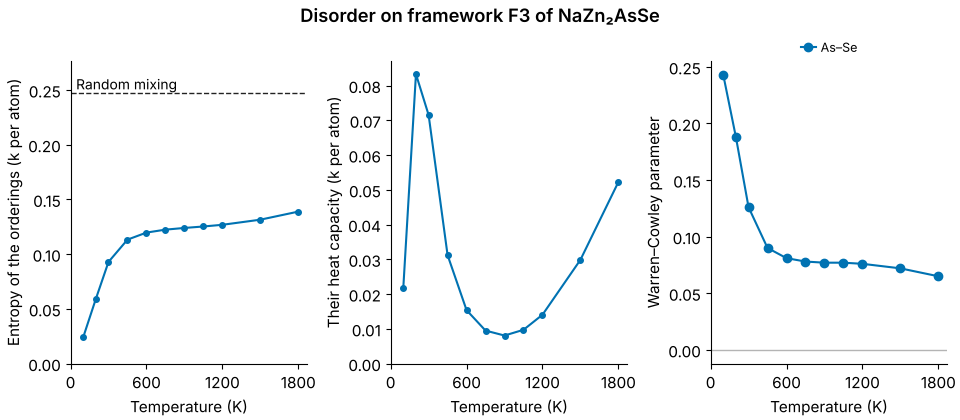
The orderings of framework F3 in equilibrium, without vibrations. Their entropy is 0.093 k per atom at 300 K and 0.124 at 900 K, against 0.247 for random mixing. A negative Warren–Cowley parameter means that unlike neighbours are commoner than by chance.

The lowest ordering of F3:
P1; a 7.111, b 7.111, c 29.286, α 90.0, β 90.0, γ 120.0
Na 0.330 0.998 0.408
Na 0.333 0.334 0.157
Na 0.336 0.336 0.908
Na 0.333 0.333 0.660
Na 0.664 0.665 0.408
Na 0.667 0.001 0.157
Na 0.670 0.002 0.909
Na 0.667 0.000 0.660
Na 0.997 0.332 0.408
Na 0.999 0.667 0.157
Na 0.003 0.669 0.909
Na 0.000 0.666 0.660
Zn 0.003 0.003 0.988
Zn 0.999 0.999 0.252
Zn 0.335 0.002 0.058
Zn 0.331 0.332 0.333
Zn 0.997 0.998 0.503
Zn 0.001 0.000 0.756
Zn 0.332 0.999 0.584
Zn 0.336 0.002 0.829
Zn 0.336 0.669 0.988
Zn 0.332 0.666 0.252
Zn 0.668 0.669 0.058
Zn 0.664 0.999 0.333
Zn 0.331 0.665 0.503
Zn 0.335 0.668 0.756
Zn 0.665 0.666 0.584
Zn 0.669 0.668 0.829
Zn 0.670 0.336 0.988
Zn 0.665 0.333 0.252
Zn 0.002 0.335 0.058
Zn 0.997 0.665 0.333
Zn 0.664 0.332 0.503
Zn 0.668 0.334 0.756
Zn 0.998 0.332 0.584
Zn 0.002 0.335 0.829
As 0.998 0.999 0.337
As 0.336 0.003 0.973
As 0.998 0.999 0.589
As 0.003 0.002 0.840
As 0.331 0.666 0.337
As 0.670 0.669 0.973
As 0.332 0.665 0.589
As 0.336 0.668 0.840
As 0.664 0.332 0.337
As 0.003 0.336 0.973
As 0.665 0.332 0.589
As 0.669 0.335 0.840
Se 0.332 0.000 0.220
Se 0.331 0.332 0.471
Se 0.002 0.002 0.091
Se 0.334 0.001 0.722
Se 0.665 0.666 0.220
Se 0.664 0.998 0.471
Se 0.335 0.668 0.091
Se 0.668 0.667 0.722
Se 0.999 0.333 0.220
Se 0.997 0.665 0.471
Se 0.668 0.335 0.091
Se 0.001 0.334 0.722
Na has 6 As/Se at 2.99–3.16 Å; Zn has 3 or 4 As/Se at 2.37–2.57 Å.
Volume 21.38 Å³/atom. Energy +5.6 meV/atom.

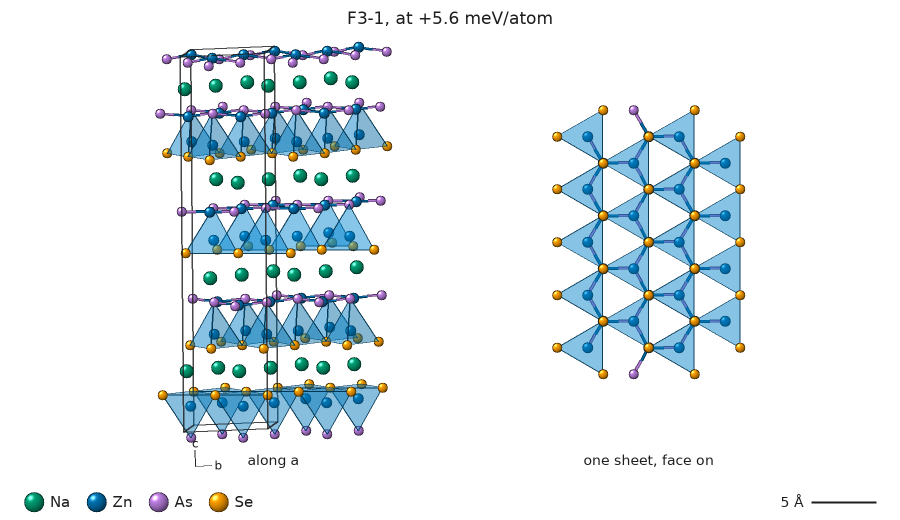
F3-1, at +5.6 meV/atom, seen along a (left) and as one sheet, face on (right), with its conventional cell outlined. Polyhedra are drawn round Zn where four to nine neighbours enclose it, and the bonds of Na are left out.

The special quasirandom structure of F3, relaxed:
P1; a 7.071, b 7.155, c 28.899, α 88.9, β 87.8, γ 60.4
Na 0.320 0.949 0.415
Na 0.984 0.285 0.163
Na 0.018 0.327 0.910
Na 0.052 0.333 0.646
Na 0.932 0.717 0.414
Na 0.593 0.054 0.163
Na 0.675 0.008 0.910
Na 0.758 0.967 0.643
Na 0.566 0.337 0.411
Na 0.363 0.671 0.163
Na 0.356 0.666 0.910
Na 0.399 0.691 0.644
Zn 0.016 0.970 0.006
Zn 0.964 0.987 0.246
Zn 0.314 0.002 0.065
Zn 0.948 0.342 0.366
Zn 0.937 0.017 0.496
Zn 0.045 0.999 0.749
Zn 0.422 0.008 0.558
Zn 0.381 0.999 0.820
Zn 0.669 0.685 0.000
Zn 0.657 0.657 0.251
Zn 0.981 0.679 0.124
Zn 0.601 0.008 0.335
Zn 0.624 0.644 0.495
Zn 0.711 0.665 0.756
Zn 0.102 0.652 0.558
Zn 0.034 0.654 0.820
Zn 0.315 0.339 0.001
Zn 0.271 0.351 0.250
Zn 0.670 0.323 0.071
Zn 0.295 0.662 0.335
Zn 0.247 0.332 0.478
Zn 0.378 0.332 0.754
Zn 0.742 0.329 0.574
Zn 0.689 0.346 0.818
As 0.928 0.328 0.454
As 0.987 0.994 0.091
As 0.335 0.003 0.975
As 0.081 0.001 0.582
As 0.970 0.666 0.210
As 0.597 0.006 0.479
As 0.631 0.662 0.336
As 0.752 0.659 0.581
As 0.696 0.666 0.844
As 0.270 0.658 0.479
As 0.271 0.342 0.335
As 0.364 0.332 0.842
Se 0.305 0.997 0.223
Se 0.951 0.006 0.333
Se 0.386 0.997 0.725
Se 0.029 0.000 0.839
Se 0.663 0.667 0.088
Se 0.049 0.666 0.725
Se 0.006 0.666 0.969
Se 0.635 0.333 0.222
Se 0.313 0.345 0.089
Se 0.718 0.333 0.725
Se 0.669 0.337 0.978
Se 0.408 0.330 0.601
Na has 5 or 6 As/Se at 2.79–3.46 Å (uncounted ones from 3.36); Zn has 3 or 4 As/Se at 2.38–2.76 Å.
Volume 21.17 Å³/atom. Energy +54.2 meV/atom.

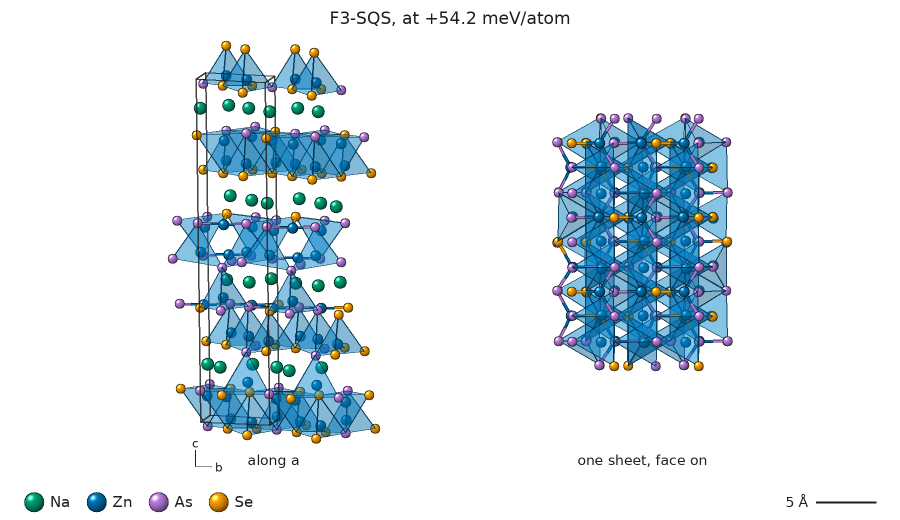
F3-SQS, at +54.2 meV/atom, seen along a (left) and as one sheet, face on (right), with its conventional cell outlined. Polyhedra are drawn round Zn where four to nine neighbours enclose it, and the bonds of Na are left out.

## Competing phases

110 phases of these elements were relaxed in the same potential. They are known or predicted structures, some with an element swapped. The lowest mixture of them with the composition NaZn2AsSe, by shares of the atoms, with formation energies in eV per atom:
0.0667 of ZnSe (F-43m), -0.9078
0.5333 of NaZn4As3 (R-3m), -0.3472
0.4000 of Na4Zn3Se5 (Pnma), -1.0981
The mixture's formation energy is -0.6849 and that of the lowest state of NaZn2AsSe is -0.7001 eV per atom, so the crystal lies 15.1 meV/atom below the mixture at 0 K, without zero-point energy. At 0 K in this potential, NaZn2AsSe is stable against decomposition into ZnSe, NaZn4As3 and Na4Zn3Se5. A competing phase that the list lacks would raise that height.

Other phases, with the space group that each started in, its formation energy in eV per atom and its height in meV per atom above that mixture's plane, which isn't unique, as the mixture has fewer phases than elements:
ZnAs2 (P21/c) -0.198, 0
ZnSe (P63mc) -0.907, +1
ZnSe (P63mc) -0.905, +3
Na6ZnSe4 (P63mc) -1.213, +6
Na2Zn2Se3 (C2/c) -1.064, +7
ZnAs2 (P43212) -0.190, +8
ZnAs2 (P41212) -0.190, +8
Na2ZnSe2 (P21/c) -1.124, +12
Na2ZnSe2 (Ibam) -1.123, +13
ZnAs (Pbca) -0.207, +13
Zn3As2 (I41cd) -0.220, +14
Zn3As2 (I41/acd) -0.220, +14
Zn3As2 (P42/nmc) -0.219, +14
NaZnAs (P4/nmm) -0.521, +16
NaZn4As3 (P63/mmc) -0.329, +18
NaZnAs (Pnma) -0.514, +22
Na2Se (Fm-3m) -1.264, +24
NaZnAs (P63/mmc) -0.499, +37
Na2Zn5As4 (Cmcm) -0.347, +52
NaZn4As3 (P4/mmm) -0.294, +54
Na2Zn2Se3 (P43212) -1.016, +55
Na2Se (P21/c) -1.232, +56
Na2Se (Pnma) -1.232, +56
Zn6As5 (R-3c) -0.167, +60
Na4ZnSe3 (Cc) -1.121, +72
As (R-3m) 0.000, +154
Na5Se3 (I4/mcm) -1.149, +154
As (Cmce) 0.004, +159
Na3As7 (P21/c) -0.300, +159
NaAs7 (I41/acd) -0.119, +162
NaAs15 (P-1) -0.050, +168
NaAs5 (Pnma) -0.154, +169
NaAs (P21/c) -0.461, +200
NaAs (P212121) -0.454, +207
Na2As3 (Fmmm) -0.329, +231
Na3AsSe3 (P213) -0.944, +234
Na4ZnAs2 (R-3m) -0.503, +249
Na5As4 (C2/m) -0.465, +252
As (Pm-3m) 0.123, +277
Zn (P63/mmc) 0.000, +287
Zn (R-3m) 0.007, +294
NaZn13 (Fm-3c) -0.043, +307
Zn (Fm-3m) 0.026, +313
NaZn11 (I41/amd) -0.035, +325
Na8As2Se (C2/m) -0.689, +328
Na3As2 (Immm) -0.431, +331
NaZn12 (I4/mmm) -0.007, +348
NaSe (P63/mmc) -0.998, +350
NaSe (P-62m) -0.989, +360
Na2Zn17 (R-3m) -0.015, +365
Na3AsSe4 (I-43m) -0.851, +371
Na3Zn16 (P4/nnc) -0.050, +376
NaZn6 (I4/mcm) -0.036, +376
Na2Zn11 (Pm-3) -0.032, +391
Na3As (P63cm) -0.515, +400
Na3As (P63/mmc) -0.514, +400
NaZn5 (P6/mmm) -0.012, +422
Na3As (Fm-3m) -0.474, +441
Na2AsSe3 (Cmce) -0.731, +449
NaAsSe2 (Cc) -0.638, +457
NaAsSe2 (Pc) -0.636, +459
NaAsSe2 (Pbca) -0.635, +460
Na2Zn7 (R-3m) -0.008, +475
Na3Zn11 (Immm) 0.020, +495
NaZn3 (P63/mmc) -0.006, +501
NaAsSe2 (R-3m) -0.567, +528
Na2Se3 (Pnma) -0.814, +570
NaZn2 (Cmcm) -0.004, +576
NaZn2 (Fd-3m) 0.003, +583
Na2Se3 (Cmc21) -0.776, +609
As4Se3 (Pnma) -0.074, +670
Na2Zn3 (Immm) 0.038, +678
As4Se3 (R-3m) -0.060, +683
NaSe2 (I-42d) -0.683, +726
AsSe (P21/c) -0.115, +727
AsSe (C2/c) -0.106, +736
Na6Zn7 (R-3m) 0.043, +737
AsSe (P-3m1) -0.076, +765
As8Se9 (P2/c) -0.103, +779
As16Se17 (P1) -0.081, +781
As8Se9 (R-3m) -0.083, +799
As4Se5 (P21/m) -0.106, +812
As2Se3 (P21/c) -0.142, +837
Na2Se5 (Pnma) -0.583, +843
As4Se5 (Pna21) -0.066, +852
As2Se3 (C2/m) -0.121, +858
As2Se3 (P21/m) -0.120, +859
As2Se3 (P-1) -0.118, +861
Na2Se5 (P212121) -0.537, +889
NaSe3 (C2/c) -0.515, +924
NaSe3 (C2) -0.478, +961
AsSe2 (C2) -0.104, +967
AsSe2 (P21) -0.103, +967
As5Se8 (F-43m) -0.019, +981
AsSe2 (C2/m) -0.076, +994
As2Se5 (P21/c) -0.060, +1076
Na8Zn (I4/mmm) 0.050, +1120
Na15Zn (P-6m2) 0.035, +1148
Na (I-43d) 0.000, +1168
Na (P63/mmc) 0.000, +1168
Na (Im-3m) 0.000, +1168
Se (P3221) 0.000, +1529
Se (P3121) 0.000, +1529
Se (P21/c) 0.020, +1549

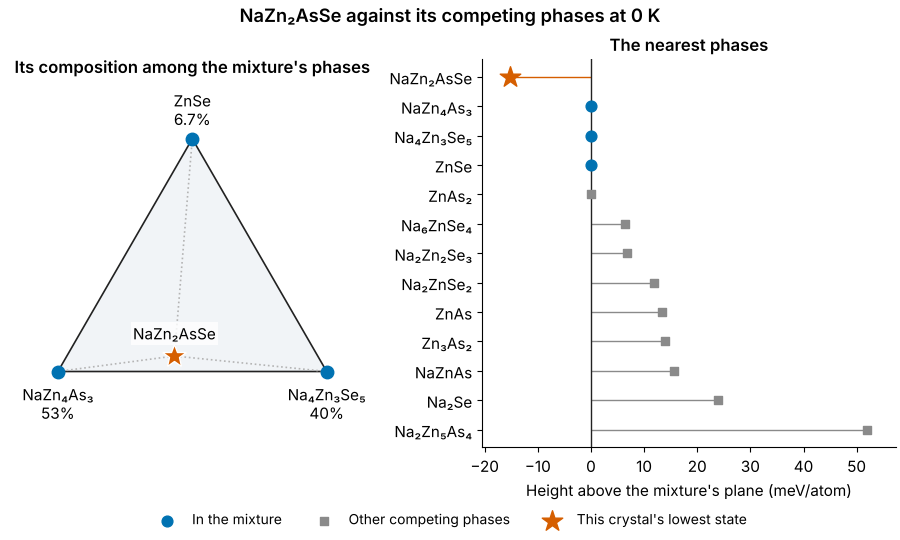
At 0 K the lowest state of NaZn2AsSe lies 15.1 meV/atom below the lowest mixture of the competing phases that were tried, which by shares of the atoms is 53% NaZn4As3, 40% Na4Zn3Se5 and 6.7% ZnSe. On the right, the lowest form of each nearby phase is set against a plane through the mixture's energies. With fewer phases than elements that plane isn't unique, so the other phases' heights depend on its choice.

## The polymorphs against temperature

A polymorph is one ordered structure, or one framework with all its orderings, and states of nearly the same structure count as one. Its free energy is its static energy, with the free energy of its own orderings if it has any, plus harmonic vibrations, which for a framework are interpolated between those of up to three orderings. The symmetry copies of a framework's lowest ordering don't count as entropy in it. Polymorphs don't mix: at each temperature the crystal takes the one of lowest free energy. The harmonic estimate flatters floppy frameworks, above all when hot, and knows nothing of melting. Orderings are worked out for only a few frameworks at most, so any other polymorph has no entropy of mixing, and its free energy is an upper bound.

In this potential, at 100, 200, 300 and 450 K NaZn2AsSe would not split into Na4Zn3Se5, NaZn4As3 and ZnSe; at 600, 750 and 900 K it would not split into Na2ZnSe2, NaZn4As3 and ZnSe. The products are the lowest mixture of the competing phases at each temperature, as ordered harmonic solids or ideal gases at 1 bar. There are no liquids, so a temperature at which a gas appears is rough. They form no solid solutions, which flatters a hot crystal. Nothing here says how fast it would split. NaZn4As3 had over 1% of imaginary modes in a small supercell in its form at 0 K, but the free energies use a form that had relaxed away from those modes.

